# The vibrations of KRbTlV3Cl9

The nominal charges in KRbTlV3Cl9 are K +1, Rb +1, Tl +1, V +2 and Cl -1. These are the harmonic vibrations of its low states, in a learned interatomic potential.

## S1, at 0.0 meV/atom

Harmonic phonons, in a supercell of 120 atoms: the mean frequency is 4.73 THz and the highest 10.01 THz.
At the few wave vectors tested for instability, no mode lies below 0.3i THz.
The zero-point energy is 29.3 meV/atom. The vibrational free energy is -36.8 meV/atom at 300 K and -372.5 at 900 K, with entropies of 4.61 and 7.82 k per atom.

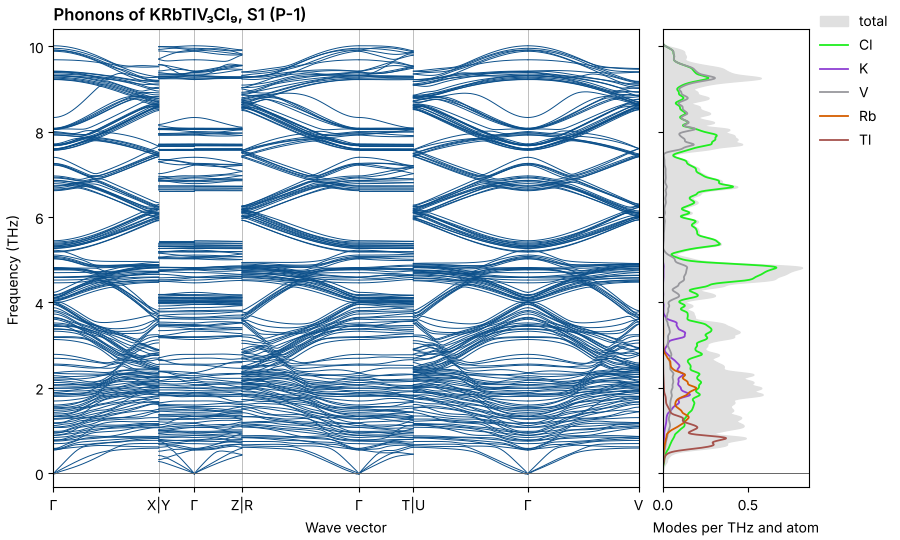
The phonon dispersion of S1, the lowest state, and its density of states by element, from finite displacements in a supercell of 960 atoms in the learned potential, with no splitting of longitudinal and transverse optical modes at Γ. No branch is imaginary by more than 0.1i THz. The top tenth of the frequency range, which ends near 10.0 THz, is 52% V and 48% Cl by kinetic energy, and the lowest 15% of the modes are 43% Tl, 27% Cl and 17% Rb.

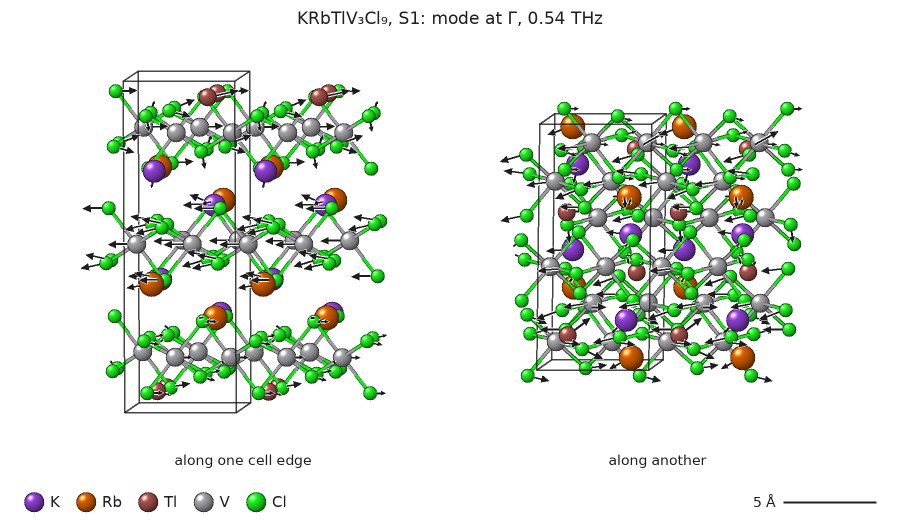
The lowest optical mode at Γ, in S1: 0.54 THz (18 cm⁻¹). By kinetic energy it is 41% Cl, 34% Tl and 17% V. The arrows give the atoms' displacements, much enlarged and seen along two edges of the cell. Those under 15% of the largest are left out.

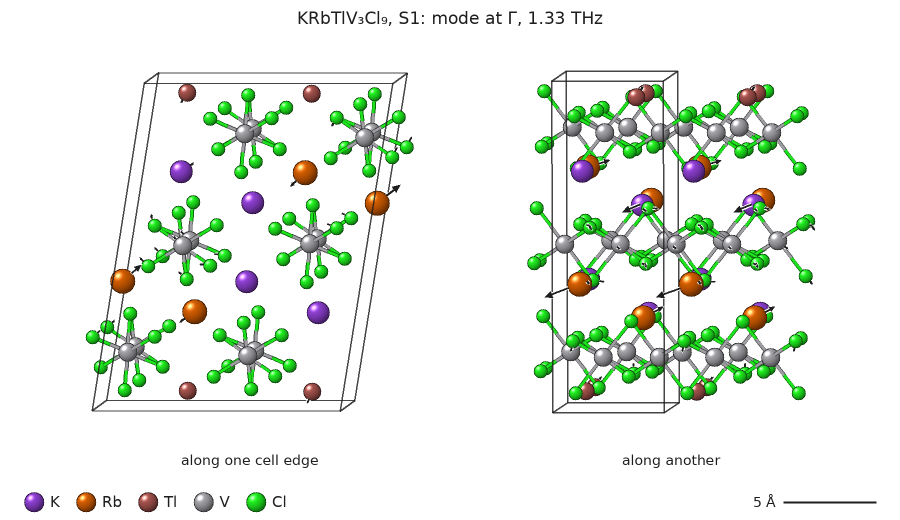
The mode at Γ in which Rb carries most of the motion, in S1: 1.33 THz (44 cm⁻¹). By kinetic energy it is 75% Rb and 11% Cl. The arrows give the atoms' displacements, much enlarged and seen along two edges of the cell. Those under 15% of the largest are left out.

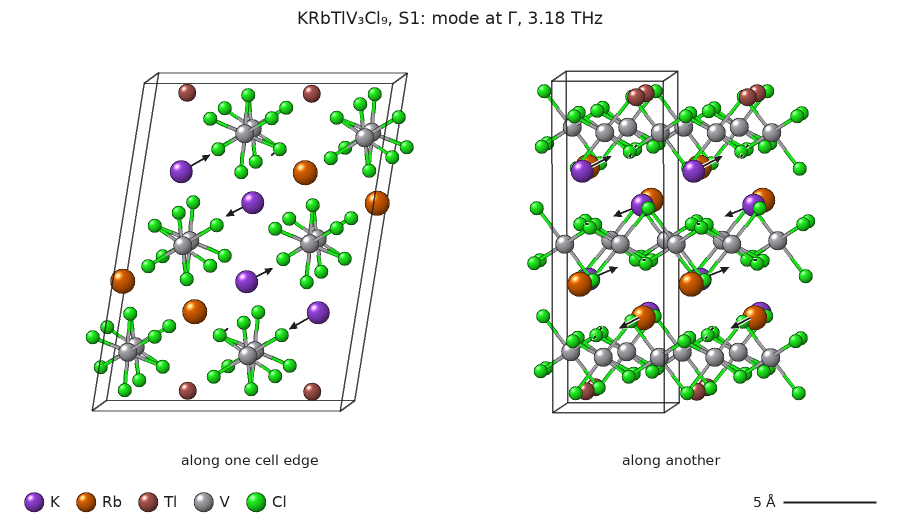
The mode at Γ in which K carries most of the motion, in S1: 3.18 THz (106 cm⁻¹). By kinetic energy it is 89% K. The arrows give the atoms' displacements, much enlarged and seen along two edges of the cell. Those under 15% of the largest are left out.

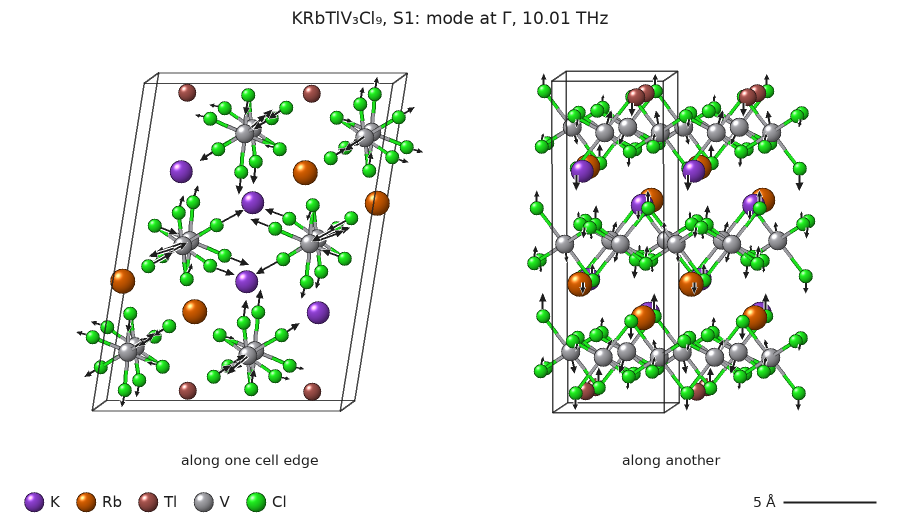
The highest mode at Γ, in S1: 10.01 THz (334 cm⁻¹). By kinetic energy it is 50% V and 50% Cl. The arrows give the atoms' displacements, much enlarged and seen along two edges of the cell. Those under 15% of the largest are left out.

## S32, at +0.1 meV/atom

Harmonic phonons, in a supercell of 120 atoms: the mean frequency is 4.73 THz and the highest 10.05 THz.
This small supercell only interpolates most wave vectors, so imaginary modes in it are weak evidence of instability. They came out at q = (0, 0.5, 0.5), 0.36i THz (its cell is too large to follow); q = (0, 0.5, 0), 0.35i THz (its cell is too large to follow).
The zero-point energy is 29.3 meV/atom. The vibrational free energy is -37.5 meV/atom at 300 K and -374.6 at 900 K, with entropies of 4.64 and 7.85 k per atom.

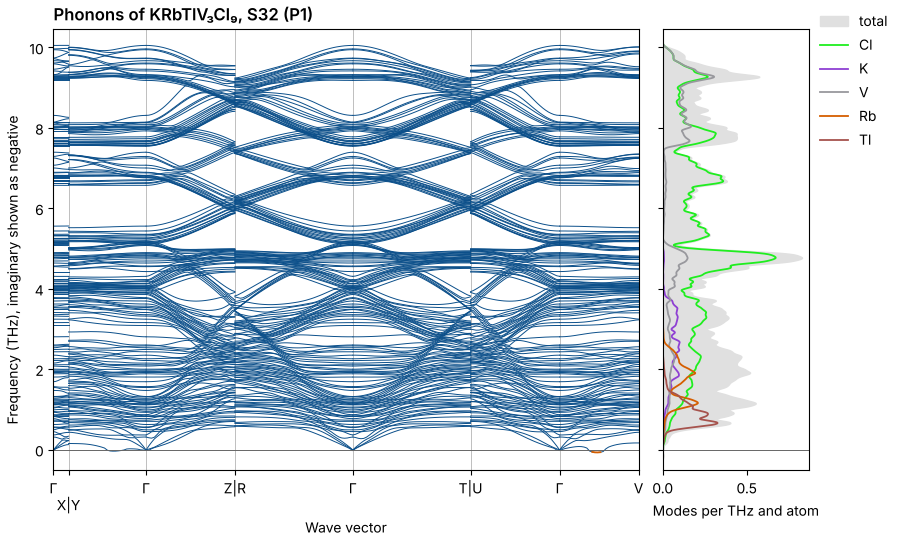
The phonon dispersion of S32, at +0.1 meV/atom, and its density of states by element, from finite displacements in a supercell of 960 atoms in the learned potential, with no splitting of longitudinal and transverse optical modes at Γ. No branch is imaginary by more than 0.1i THz. The search's smaller supercell had given 0.36i THz at q = (0, 0.5, 0.5), which this one doesn't bear out. The top tenth of the frequency range, which ends near 10.1 THz, is 52% V and 48% Cl by kinetic energy, and the lowest 15% of the modes are 43% Tl, 25% Cl and 18% Rb.
